# The statistical mechanics of BeCr2Pt2F12

The nominal charges in BeCr2Pt2F12 are Be +2, Cr +3, Pt +2 and F -1. This works out the orderings within each of its polymorphs, which polymorph is lowest at each temperature, and whether it would split into other compounds. These energies come from a learned interatomic potential, not from DFT, and are for static structures at zero pressure. Heights are in meV per atom above the lowest state that the search found. A structure is given by its space group, its conventional cell in Å and degrees, and one atom of each site, with its Wyckoff position and fractional coordinates. Wave vectors and meshes refer to the primitive cell that was calculated, which isn't always the one printed. An atom's neighbours are those within 1.2 times the distance of its nearest, with each distance scaled by the two atoms' covalent radii, and any within the sum of those radii.

## Exchanges

The energy in eV to exchange two atoms and relax, from the cheapest to the dearest exchange tried:
In S1, in a cell of 34 atoms: Be with Cr, 1.59; Be with Pt, 2.12 to 3.65; Cr with Pt, 2.91 to 2.98.
In S2, in a cell of 51 atoms: Be with Cr, 1.69 to 4.24; Be with Pt, 1.86 to 3.88; Cr with Pt, 2.99 to 3.04.
In S3, in a cell of 51 atoms: Be with Cr, 2.53 to 4.12; Be with Pt, 1.62 to 2.47; Cr with Pt, 2.97 to 3.05.
In S4, in a cell of 51 atoms: Be with Cr, 2.57 to 4.27; Be with Pt, 1.77 to 2.67; Cr with Pt, 2.98 to 3.04.
In S5, in a cell of 51 atoms: Be with Cr, 2.61 to 2.63; Be with Pt, 3.05 to 3.75; Cr with Pt, 2.73 to 2.78.
In S6, in a cell of 51 atoms: Be with Cr, 2.73 to 2.86; Be with Pt, 2.78 to 3.80; Cr with Pt, 2.72 to 2.77.
In S7, in a cell of 51 atoms: Be with Cr, 1.97 to 3.95; Be with Pt, 0.03 to 3.19; Cr with Pt, 2.69 to 2.85.
In S10, in a cell of 34 atoms: Be with Cr, 1.32 to 4.85; Be with Pt, 1.47 to 3.87; Cr with Pt, 2.19 to 3.67.
In S14, in a cell of 34 atoms: Be with Cr, 0.21 to 4.35; Be with Pt, 2.30 to 3.56; Cr with Pt, 2.31 to 2.69.
In S23, in a cell of 51 atoms: Be with Cr, 1.43 to 3.99; Be with Pt, 0.03 to 2.91; Cr with Pt, 2.82 to 2.90.

## Framework F1

Framework F1 was taken from state S7. In its cell of 51 atoms, Be and Pt share sites, which gives 84 arrangements. With the shared sites taken as alike it has space group P1, and 1 symmetry operations map the cell on itself. Symmetry leaves 84 distinct ones, and all were relaxed. In 56 the atoms left the framework as they relaxed.

The lowest ordering of F1:
P1; a 3.815, b 4.862, c 37.118, α 93.0, β 90.9, γ 112.7
Be 0.612 0.245 0.184
Be 0.032 0.093 0.135
Be 0.989 0.033 0.018
Cr 0.632 0.769 0.241
Cr 0.512 0.565 0.076
Cr 0.814 0.138 0.600
Cr 0.636 0.848 0.385
Cr 0.970 0.505 0.960
Cr 0.802 0.209 0.743
Pt 0.649 0.393 0.456
Pt 0.259 0.594 0.529
Pt 0.633 0.309 0.313
Pt 0.815 0.753 0.814
Pt 0.422 0.954 0.888
Pt 0.807 0.673 0.672
F 0.537 0.521 0.198
F 0.682 0.823 0.119
F 0.898 0.327 0.153
F 0.242 0.008 0.165
F 0.765 0.115 0.214
F 0.132 0.769 0.242
F 0.314 0.229 0.105
F 0.012 0.565 0.076
F 0.459 0.418 0.268
F 0.763 0.003 0.286
F 0.699 0.904 0.048
F 0.348 0.295 0.034
F 0.702 0.906 0.556
F 0.772 0.080 0.429
F 0.828 0.285 0.501
F 0.532 0.704 0.484
F 0.982 0.492 0.575
F 0.315 0.139 0.600
F 0.462 0.494 0.410
F 0.136 0.848 0.385
F 0.637 0.784 0.626
F 0.945 0.368 0.645
F 0.808 0.201 0.359
F 0.503 0.618 0.340
F 0.858 0.265 0.915
F 0.936 0.440 0.788
F 0.995 0.643 0.860
F 0.702 0.064 0.843
F 0.134 0.851 0.933
F 0.470 0.505 0.959
F 0.627 0.855 0.769
F 0.301 0.208 0.743
F 0.823 0.162 0.987
F 0.085 0.770 0.002
F 0.975 0.563 0.718
F 0.669 0.979 0.698
Be has 4 F at 1.55–1.56 Å; Cr has 6 F at 1.90–1.91 Å; Pt has 4 F at 1.98–1.99 Å.
Volume 12.43 Å³/atom. Energy +2.1 meV/atom.

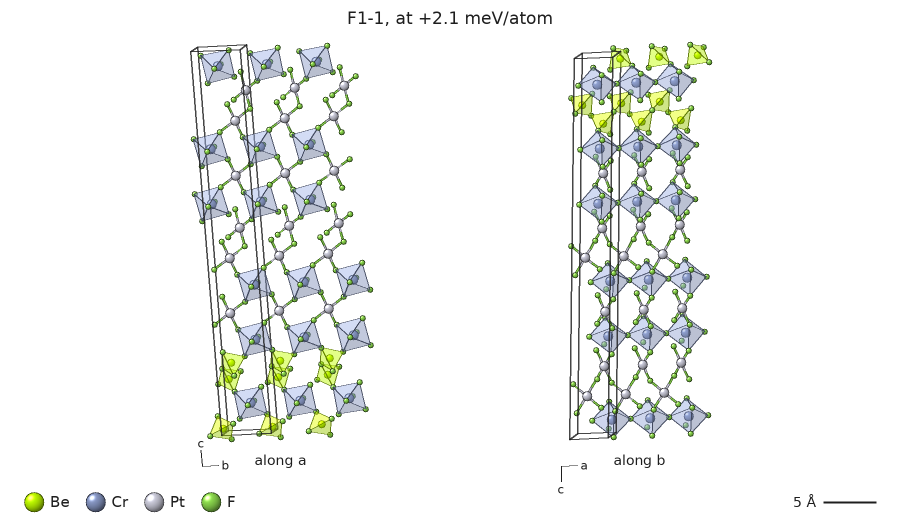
F1-1, at +2.1 meV/atom, seen along a (left) and along b (right), with its conventional cell outlined. Polyhedra are drawn round Be and Cr.

The special quasirandom structure of F1, relaxed:
P1; a 3.808, b 4.813, c 37.811, α 92.7, β 90.3, γ 112.6
Be 0.082 0.912 0.883
Be 0.104 0.962 0.998
Be 0.741 0.052 0.117
Cr 0.671 0.552 0.746
Cr 0.089 0.435 0.940
Cr 0.728 0.560 0.393
Cr 0.700 0.484 0.606
Cr 0.620 0.487 0.055
Cr 0.753 0.493 0.253
Pt 0.171 0.063 0.816
Pt 0.209 0.956 0.536
Pt 0.770 0.087 0.464
Pt 0.186 0.018 0.676
Pt 0.262 0.972 0.184
Pt 0.242 0.027 0.323
F 0.581 0.367 0.790
F 0.183 0.663 0.898
F 0.423 0.160 0.864
F 0.813 0.783 0.849
F 0.871 0.936 0.771
F 0.172 0.553 0.746
F 0.926 0.067 0.911
F 0.589 0.434 0.939
F 0.482 0.170 0.721
F 0.754 0.739 0.702
F 0.250 0.801 0.968
F 0.998 0.208 0.981
F 0.623 0.374 0.437
F 0.782 0.671 0.562
F 0.911 0.803 0.491
F 0.625 0.239 0.508
F 0.924 0.942 0.419
F 0.227 0.560 0.393
F 0.511 0.102 0.581
F 0.200 0.484 0.606
F 0.540 0.178 0.368
F 0.810 0.747 0.349
F 0.890 0.867 0.631
F 0.618 0.298 0.650
F 0.556 0.263 0.096
F 0.830 0.688 0.210
F 0.973 0.869 0.138
F 0.691 0.213 0.154
F 0.741 0.857 0.083
F 0.117 0.482 0.055
F 0.568 0.108 0.229
F 0.252 0.492 0.253
F 0.417 0.121 0.026
F 0.755 0.719 0.014
F 0.943 0.875 0.278
F 0.673 0.307 0.297
Be has 4 F at 1.54–1.68 Å; Cr has 6 F at 1.89–1.92 Å; Pt has 4 F at 1.98–1.99 Å.
Volume 12.53 Å³/atom. Energy +39.5 meV/atom.

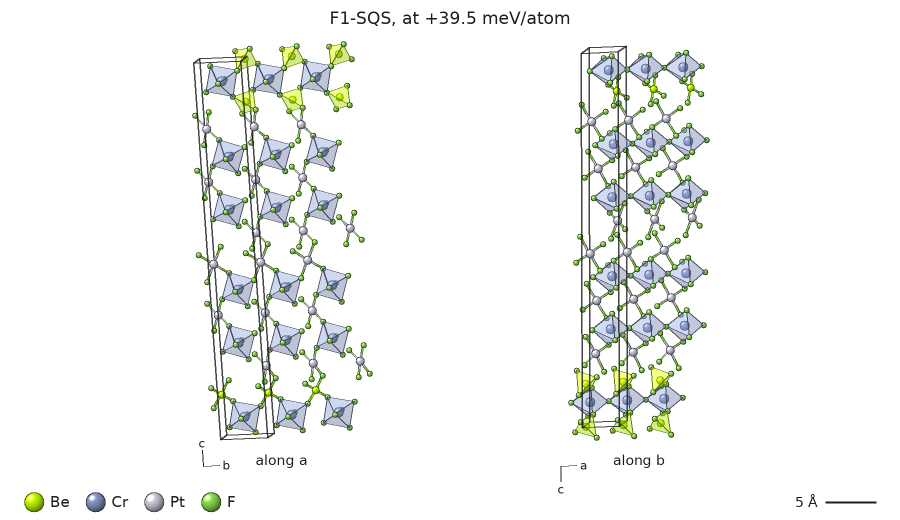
F1-SQS, at +39.5 meV/atom, seen along a (left) and along b (right), with its conventional cell outlined. Polyhedra are drawn round Be and Cr where four to nine neighbours enclose it.

## Framework F2

Framework F2 was taken from state S14. In its cell of 34 atoms, Be and Cr share sites, which gives 15 arrangements. With the shared sites taken as alike it has space group P1, and 1 symmetry operations map the cell on itself. Symmetry leaves 15 distinct ones, and all were relaxed. In 3 the atoms left the framework as they relaxed.

At 300 K, kT = 0.02585 eV. For F2, the 10 largest terms g exp(−ΔE/kT), with ΔE in eV for the cell of 34 atoms above its lowest ordering, and g the number of arrangements that an ordering stands for:
1 × exp(−0.0000/0.02585) = 1
1 × exp(−0.2014/0.02585) = 0.0004139
1 × exp(−1.4212/0.02585) = 1.331e-24
1 × exp(−1.4975/0.02585) = 6.978e-26
1 × exp(−1.7490/0.02585) = 4.157e-30
1 × exp(−2.2435/0.02585) = 2.047e-38
1 × exp(−3.9627/0.02585) = 2.689e-67
1 × exp(−4.1292/0.02585) = 4.285e-70
1 × exp(−4.1917/0.02585) = 3.826e-71
1 × exp(−4.5544/0.02585) = 3.09e-77
The other 5 orderings add 0.
Z = 1, so F = −kT ln Z = 0.0000 eV for the cell, or 0.00 meV/atom. The mean ΔE is 0.0001 eV, so S = ln Z + ⟨ΔE⟩/kT = 0.000 + 0.003 = 0.004 k for the cell, against ln 15 = 2.708 k for a random arrangement.

At 900 K, kT = 0.07756 eV. For F2, the 10 largest terms g exp(−ΔE/kT), with ΔE in eV for the cell of 34 atoms above its lowest ordering, and g the number of arrangements that an ordering stands for:
1 × exp(−0.0000/0.07756) = 1
1 × exp(−0.2014/0.07756) = 0.07453
1 × exp(−1.4212/0.07756) = 1.1e-08
1 × exp(−1.4975/0.07756) = 4.117e-09
1 × exp(−1.7490/0.07756) = 1.608e-10
1 × exp(−2.2435/0.07756) = 2.735e-13
1 × exp(−3.9627/0.07756) = 6.454e-23
1 × exp(−4.1292/0.07756) = 7.539e-24
1 × exp(−4.1917/0.07756) = 3.37e-24
1 × exp(−4.5544/0.07756) = 3.138e-26
The other 5 orderings add 0.
Z = 1.075, so F = −kT ln Z = -0.0056 eV for the cell, or -0.16 meV/atom. The mean ΔE is 0.0140 eV, so S = ln Z + ⟨ΔE⟩/kT = 0.072 + 0.180 = 0.252 k for the cell, against ln 15 = 2.708 k for a random arrangement.

For F2 against temperature: the mean energy and the free energy of the arrangements (meV/atom above the lowest state, without vibrations), their entropy and heat capacity (k per atom), the lowest ordering's share, and the Warren–Cowley parameters of nearest shared sites (Be-Cr), which are negative where unlike neighbours are commoner than by chance. Where the atoms' sizes differ much, that shell can miss the longer bonds, and since the parameters are normalised by the overall composition they can then pass their usual bounds. An ordering's symmetry copies count as arrangements here. A random arrangement's entropy is 0.080 k per atom.
100 K: E +2.6, F +2.6, S 0.000, C 0.000, lowest 100%, α 0.36
200 K: E +2.6, F +2.6, S 0.000, C 0.000, lowest 100%, α 0.36
300 K: E +2.6, F +2.6, S 0.000, C 0.001, lowest 100%, α 0.36
450 K: E +2.6, F +2.6, S 0.001, C 0.004, lowest 99%, α 0.35
600 K: E +2.7, F +2.5, S 0.003, C 0.009, lowest 98%, α 0.33
750 K: E +2.8, F +2.5, S 0.005, C 0.012, lowest 96%, α 0.30
900 K: E +3.0, F +2.4, S 0.007, C 0.013, lowest 93%, α 0.27
1050 K: E +3.1, F +2.3, S 0.009, C 0.013, lowest 90%, α 0.23
1200 K: E +3.3, F +2.2, S 0.011, C 0.012, lowest 88%, α 0.20
1500 K: E +3.6, F +1.8, S 0.014, C 0.010, lowest 83%, α 0.13
1800 K: E +3.8, F +1.5, S 0.015, C 0.009, lowest 79%, α 0.08

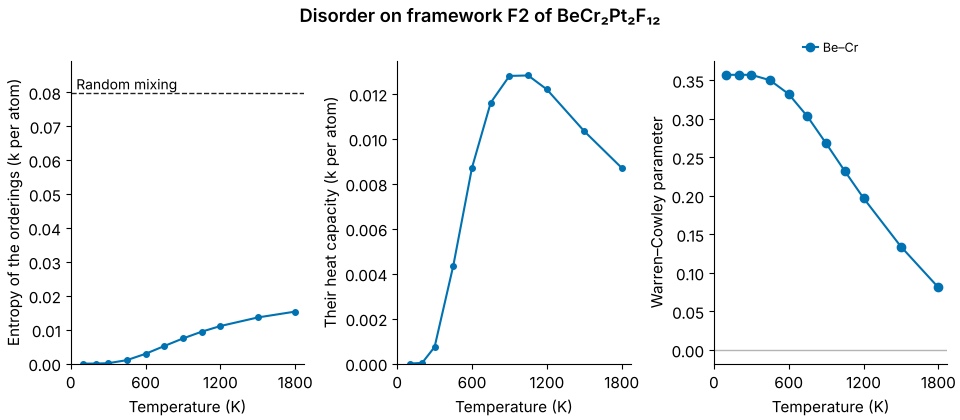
The orderings of framework F2 in equilibrium, without vibrations. Their entropy is 0.000 k per atom at 300 K and 0.007 at 900 K, against 0.080 for random mixing. A negative Warren–Cowley parameter means that unlike neighbours are commoner than by chance.

The lowest ordering of F2:
P1; a 4.951, b 5.226, c 17.862, α 83.5, β 86.1, γ 89.7
Be 0.210 0.506 0.803
Be 0.482 0.999 0.805
Cr 0.041 0.456 0.992
Cr 0.543 0.955 0.994
Cr 0.235 0.529 0.512
Cr 0.735 0.028 0.513
Pt 0.906 0.253 0.687
Pt 0.921 0.746 0.151
Pt 0.296 0.541 0.310
Pt 0.793 0.037 0.312
F 0.181 0.469 0.890
F 0.859 0.010 0.611
F 0.944 0.333 0.482
F 0.060 0.523 0.609
F 0.861 0.773 0.967
F 0.379 0.274 0.779
F 0.333 0.774 0.776
F 0.939 0.488 0.766
F 0.777 0.993 0.772
F 0.428 0.223 0.543
F 0.347 0.641 0.018
F 0.451 0.962 0.892
F 0.413 0.537 0.414
F 0.635 0.941 0.096
F 0.738 0.269 0.967
F 0.883 0.451 0.092
F 0.044 0.837 0.483
F 0.638 0.376 0.276
F 0.975 0.039 0.210
F 0.207 0.546 0.204
F 0.950 0.697 0.344
F 0.226 0.143 0.019
F 0.528 0.722 0.541
F 0.609 0.042 0.414
Be has 4 F at 1.54–1.55 Å; Cr has 6 F at 1.89–1.91 Å; Pt has 4 F at 1.98–1.99 Å.
Volume 13.47 Å³/atom. Energy +2.6 meV/atom.

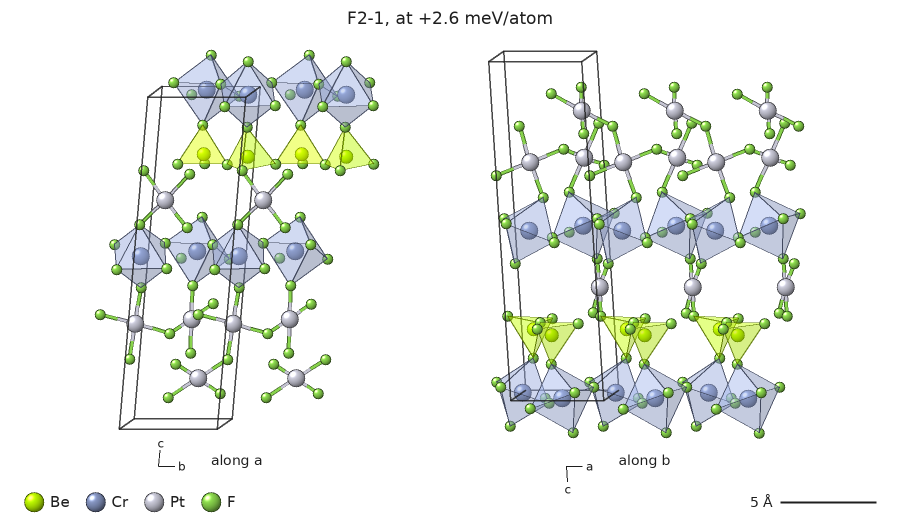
F2-1, at +2.6 meV/atom, seen along a (left) and along b (right), with its conventional cell outlined. Polyhedra are drawn round Be and Cr.

The special quasirandom structure of F2, relaxed:
P1; a 4.887, b 5.403, c 17.357, α 88.9, β 88.5, γ 89.6
Be 0.716 0.485 0.001
Be 0.717 0.487 0.821
Cr 0.387 0.983 0.989
Cr 0.390 0.992 0.839
Cr 0.846 0.489 0.514
Cr 0.346 0.989 0.512
Pt 0.069 0.727 0.690
Pt 0.040 0.267 0.134
Pt 0.821 0.532 0.309
Pt 0.316 0.031 0.313
F 0.728 0.486 0.911
F 0.163 0.976 0.609
F 0.123 0.720 0.480
F 0.006 0.469 0.613
F 0.231 0.211 0.914
F 0.565 0.723 0.790
F 0.568 0.260 0.788
F 0.000 0.495 0.780
F 0.105 0.988 0.768
F 0.617 0.758 0.546
F 0.563 0.251 0.035
F 0.674 0.986 0.912
F 0.679 0.512 0.416
F 0.102 0.985 0.064
F 0.233 0.765 0.915
F 0.999 0.476 0.040
F 0.069 0.217 0.482
F 0.486 0.716 0.277
F 0.081 0.033 0.222
F 0.962 0.555 0.201
F 0.158 0.357 0.342
F 0.566 0.713 0.037
F 0.567 0.257 0.545
F 0.519 0.013 0.411
Be has 4 F at 1.54–1.57 Å; Cr has 6 F at 1.88–1.93 Å; Pt has 4 F at 1.97–2.00 Å; Cr–Cr contacts of 2.59 Å.
Volume 13.47 Å³/atom. Energy +44.3 meV/atom.

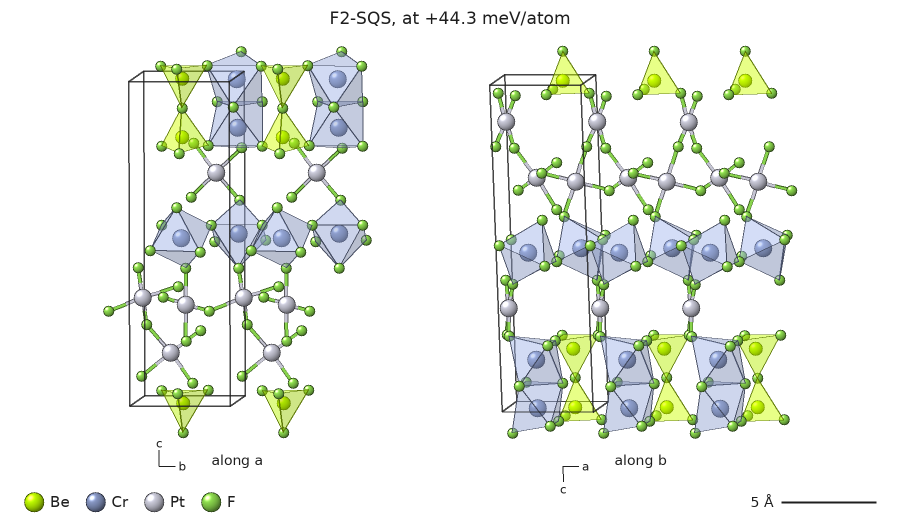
F2-SQS, at +44.3 meV/atom, seen along a (left) and along b (right), with its conventional cell outlined. Polyhedra are drawn round Be and Cr.

## Framework F3

Framework F3 was taken from state S23. In its cell of 51 atoms, Be and Pt share sites, which gives 84 arrangements. With the shared sites taken as alike it has space group P1, and 1 symmetry operations map the cell on itself. Symmetry leaves 84 distinct ones, and all were relaxed. In 33 the atoms left the framework as they relaxed.

The lowest ordering of F3:
P1; a 3.817, b 4.827, c 37.158, α 92.8, β 90.6, γ 112.7
Be 0.387 0.061 0.131
Be 0.848 0.004 0.014
Be 0.026 0.323 0.322
Cr 0.006 0.795 0.264
Cr 0.366 0.534 0.072
Cr 0.726 0.137 0.596
Cr 0.549 0.849 0.380
Cr 0.833 0.478 0.956
Cr 0.684 0.193 0.739
Pt 0.977 0.239 0.192
Pt 0.567 0.396 0.452
Pt 0.176 0.597 0.525
Pt 0.688 0.732 0.811
Pt 0.289 0.931 0.884
Pt 0.705 0.665 0.668
F 0.863 0.553 0.220
F 0.478 0.796 0.115
F 0.747 0.320 0.147
F 0.106 0.944 0.162
F 0.186 0.145 0.236
F 0.506 0.797 0.263
F 0.220 0.193 0.101
F 0.866 0.534 0.072
F 0.860 0.449 0.291
F 0.120 0.056 0.306
F 0.555 0.877 0.044
F 0.207 0.267 0.031
F 0.617 0.908 0.552
F 0.689 0.085 0.424
F 0.749 0.287 0.497
F 0.453 0.708 0.480
F 0.897 0.494 0.570
F 0.227 0.138 0.596
F 0.373 0.498 0.407
F 0.050 0.849 0.381
F 0.547 0.779 0.622
F 0.854 0.364 0.641
F 0.739 0.197 0.352
F 0.389 0.587 0.338
F 0.725 0.241 0.912
F 0.816 0.420 0.784
F 0.862 0.621 0.856
F 0.571 0.042 0.839
F 0.001 0.829 0.929
F 0.333 0.478 0.955
F 0.507 0.835 0.765
F 0.184 0.191 0.739
F 0.683 0.131 0.984
F 0.942 0.738 0.998
F 0.861 0.552 0.714
F 0.556 0.967 0.694
Be has 4 F at 1.54–1.56 Å; Cr has 6 F at 1.90–1.91 Å; Pt has 4 F at 1.98–1.99 Å.
Volume 12.36 Å³/atom. Energy +2.8 meV/atom.

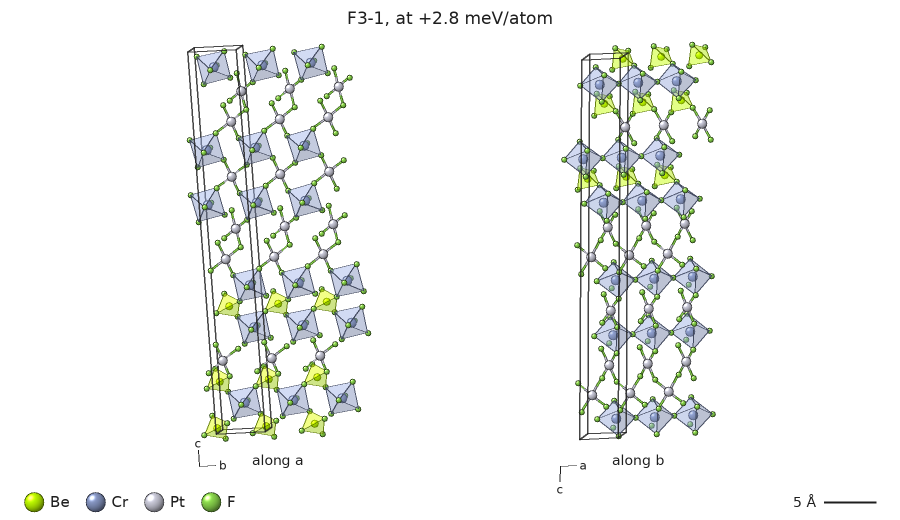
F3-1, at +2.8 meV/atom, seen along a (left) and along b (right), with its conventional cell outlined. Polyhedra are drawn round Be and Cr.

The special quasirandom structure of F3, relaxed:
P1; a 3.807, b 4.794, c 37.912, α 87.0, β 89.7, γ 68.0
Be 0.070 0.393 0.524
Be 0.397 0.703 0.212
Be 0.507 0.609 0.331
Cr 0.048 0.826 0.726
Cr 0.166 0.555 0.938
Cr 0.017 0.087 0.388
Cr 0.977 0.901 0.586
Cr 0.246 0.488 0.078
Cr 0.497 0.137 0.273
Pt 0.627 0.091 0.869
Pt 0.037 0.287 0.796
Pt 0.706 0.022 0.008
Pt 0.557 0.540 0.458
Pt 0.511 0.361 0.656
Pt 0.755 0.922 0.148
F 0.174 0.599 0.770
F 0.063 0.782 0.894
F 0.204 0.399 0.841
F 0.906 0.978 0.824
F 0.863 0.184 0.752
F 0.548 0.826 0.726
F 0.344 0.195 0.913
F 0.666 0.554 0.938
F 0.221 0.469 0.701
F 0.946 0.055 0.683
F 0.988 0.913 0.963
F 0.268 0.326 0.982
F 0.120 0.845 0.431
F 0.905 0.154 0.545
F 0.994 0.273 0.487
F 0.290 0.599 0.504
F 0.847 0.444 0.414
F 0.516 0.088 0.389
F 0.088 0.552 0.559
F 0.475 0.904 0.587
F 0.215 0.739 0.361
F 0.865 0.347 0.347
F 0.803 0.253 0.613
F 0.078 0.664 0.630
F 0.346 0.246 0.121
F 0.421 0.403 0.233
F 0.132 0.633 0.181
F 0.415 0.983 0.188
F 0.080 0.837 0.105
F 0.745 0.489 0.078
F 0.613 0.800 0.245
F 0.998 0.133 0.273
F 0.423 0.132 0.052
F 0.142 0.721 0.034
F 0.346 0.477 0.302
F 0.605 0.873 0.315
Be has 4 F at 1.55–1.69 Å; Cr has 6 F at 1.89–1.92 Å; Pt has 4 F at 1.97–2.00 Å.
Volume 12.56 Å³/atom. Energy +64.5 meV/atom.

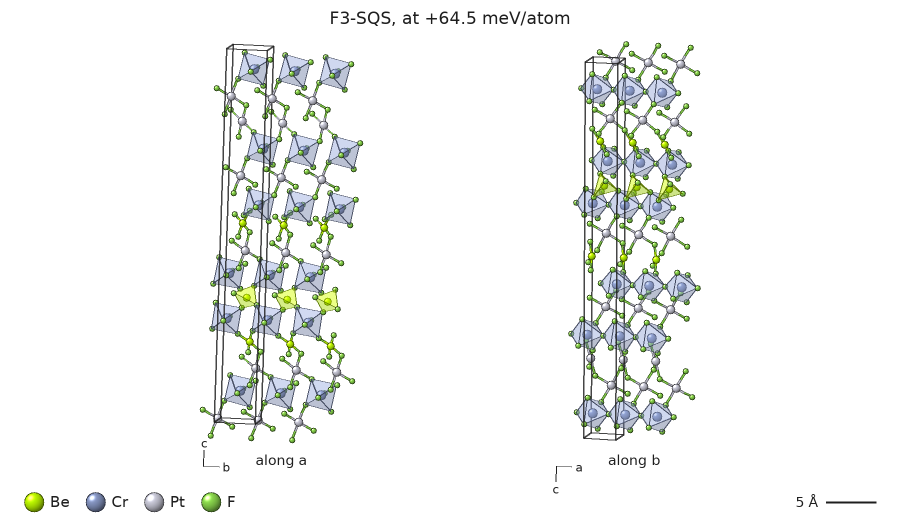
F3-SQS, at +64.5 meV/atom, seen along a (left) and along b (right), with its conventional cell outlined. Polyhedra are drawn round Be and Cr where four to nine neighbours enclose it.

## Competing phases

79 phases of these elements were relaxed in the same potential. They are known or predicted structures, some with an element swapped. The lowest mixture of them with the composition BeCr2Pt2F12, by shares of the atoms, with formation energies in eV per atom:
0.4706 of CrF3 (R-3c), -2.9177
0.2941 of PtF4 (Fdd2), -1.2367
0.1765 of BeF2 (P3221), -3.5373
0.0588 of Pt (Fm-3m), 0.0000
The mixture's formation energy is -2.3610 and that of the lowest state of BeCr2Pt2F12 is -2.3054 eV per atom, so the crystal lies 55.7 meV/atom above the mixture at 0 K, without zero-point energy. At 0 K in this potential, BeCr2Pt2F12 is unstable against decomposition into CrF3, PtF4, BeF2 and Pt. A competing phase that the list lacks would raise that height.

Other phases, with the space group that each started in, its formation energy in eV per atom and its height in meV per atom above that mixture's plane:
CrF3 (Pnma) -2.913, +5
BeF2 (I-43m) -3.519, +18
CrF3 (P4/mbm) -2.895, +22
BePtF6 (R-3) -2.051, +49
CrPtF6 (R-3) -1.985, +54
Pt (P63/mmc) 0.059, +59
PtF3 (R-3c) -1.099, +60
Pt (Im-3m) 0.090, +90
Cr2F7 (P21) -2.637, +129
Cr2F7 (Imma) -2.610, +155
CrF4 (C2/c) -2.418, +226
CrF4 (P212121) -2.416, +228
CrF4 (P42/mnm) -2.408, +235
Cr2F7 (C2/c) -2.530, +236
CrF4 (I41/a) -2.407, +236
PtF5 (P21/c) -1.039, +249
BeCrF6 (R-3) -2.718, +261
Cr2F5 (C2/c) -2.794, +319
BeCr2F12 (P-1) -2.329, +347
CrF5 (Pbcm) -2.043, +418
PtF6 (Pnma) -0.905, +420
CrF5 (P212121) -2.037, +423
CrF5 (P21) -2.034, +426
CrF5 (Pnma) -2.031, +429
CrF6 (R-3) -1.706, +624
CrF6 (Pnma) -1.706, +624
CrPt8 (I4/mmm) -0.135, +647
CrF6 (Im-3m) -1.679, +651
CrF2 (P21/c) -2.639, +736
CrF2 (Pbcn) -2.631, +744
CrF2 (P42/mnm) -2.607, +768
BePt5 (P4/mmm) -0.274, +979
CrPt5 (Cmmm) -0.189, +983
BePt3 (P4/mmm) -0.417, +1463
CrPt3 (Pm-3m) -0.274, +1484
BePt3 (Cmcm) -0.367, +1513
CrPt3 (I4/mmm) -0.235, +1523
F2 (C2/c) 0.000, +1546
F2 (Cmce) 0.001, +1547
F2 (C2/m) 0.002, +1548
BePt2 (I4/mmm) -0.561, +1945
CrPt2 (Immm) -0.261, +2083
Be3Pt5 (P4/mmm) -0.623, +2197
Cr3Pt5 (Cmmm) -0.304, +2334
Be2Pt3 (I4/mmm) -0.661, +2347
Be2Pt3 (P-3m1) -0.600, +2408
Be3Pt4 (R-3m) -0.668, +2555
Be5Pt6 (Immm) -0.724, +2694
BePt (Pm-3m) -0.758, +3002
CrPt (Pmma) -0.275, +3242
CrPt (P4/mmm) -0.272, +3244
Be4Pt3 (R-3) -0.642, +3655
Be4CrPt3 (R-3m) -0.606, +4033
Be2Pt (Fddd) -0.655, +4359
Be2CrPt (Fm-3m) -0.434, +5084
Be3Pt (P63/mcm) -0.501, +5139
Be3Pt (I4/mmm) -0.496, +5144
Cr3Pt (P63/mmc) -0.010, +5264
Be5Pt (F-43m) -0.475, +5792
Cr (Im-3m) 0.000, +7033
Cr (Pm-3n) 0.131, +7164
Be2Cr (P63/mmc) -0.191, +7167
Be2Cr (Fd-3m) -0.185, +7173
Be7Cr6 (R-3m) -0.088, +7207
Be3Cr (Pm-3m) -0.090, +7308
Cr (Cmcm) 0.366, +7399
Be17Cr2 (R-3m) -0.040, +7429
Be12Cr (I4/mmm) -0.038, +7444
Be (P63/mmc) 0.000, +7520
Be (P42/mnm) 0.054, +7574
Be (Im-3m) 0.099, +7619

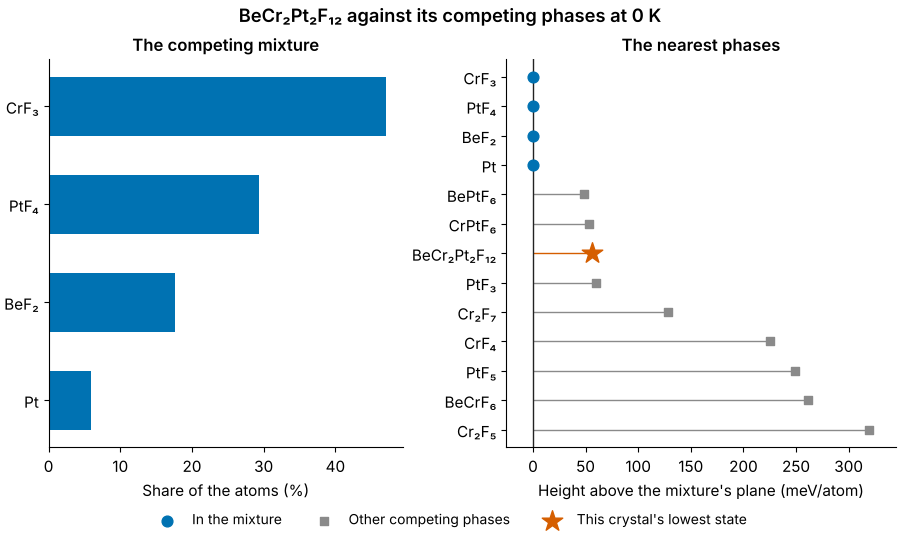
At 0 K the lowest state of BeCr2Pt2F12 lies 55.7 meV/atom above the lowest mixture of the competing phases that were tried, which by shares of the atoms is 47% CrF3, 29% PtF4, 18% BeF2 and 5.9% Pt. On the right, the lowest form of each nearby phase is set against a plane through the mixture's energies.

## The polymorphs against temperature

A polymorph is one ordered structure, or one framework with all its orderings, and states of nearly the same structure count as one. Its free energy is its static energy, with the free energy of its own orderings if it has any, plus harmonic vibrations, which for a framework are interpolated between those of up to three orderings. The symmetry copies of a framework's lowest ordering don't count as entropy in it, though some may remain where its symmetry wasn't found. Polymorphs don't mix: at each temperature the crystal takes the one of lowest free energy. The harmonic estimate flatters floppy frameworks, above all when hot, and knows nothing of melting. Orderings are worked out for only a few frameworks at most, so any other polymorph has no entropy of mixing, and its free energy is an upper bound.

In this potential, at 100, 200, 300, 450, 600, 750 and 900 K BeCr2Pt2F12 is unstable, and would split into BeF2, CrF3, Pt and PtF4. The products are the lowest mixture of the competing phases at each temperature, as ordered harmonic solids or ideal gases at 1 bar. There are no liquids, so a temperature at which a gas appears is rough. They form no solid solutions, which flatters a hot crystal. Nothing here says how fast it would split. PtF4 had over 1% of imaginary modes in a small supercell, which were counted as real, so the products' free energy is rough.

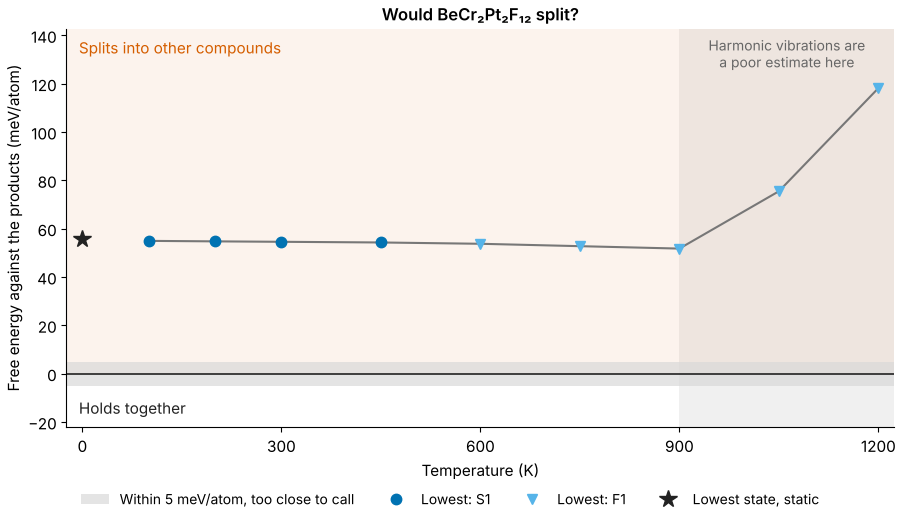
The free energy of the lowest polymorph against the lowest products at each temperature, in the learned potential with harmonic vibrations on both sides. It lies at +54.5 meV/atom at 300 K and +51.7 at 900 K. The products are BeF2, CrF3, Pt and PtF4 at 300 K, and the same at 900 K. By 1200 K they are BeF2, Pt, CrF4 gas and PtF4 gas. They form no solid solutions, and nothing is allowed to melt.
